# Polymorphs under pressure: NaInAgHgO2, polymorph F1

DFT here is VASP in r²SCAN+rVV10.

The nominal charges in NaInAgHgO2 are Na +1, In +1, Ag +1, Hg +1 and O -2.

## The polymorphs of NaInAgHgO2 under pressure

Pressure favours the denser polymorph, since its free energy rises at a rate equal to its volume. All are counted from F1, which has the lowest free energy at 300 K among those calculated in DFT, though it need not have the lowest static energy. To first order, one that lies ΔF above it and differs in volume by ΔV overtakes it at P = −ΔF/ΔV, where one GPa times one Å³ is 6.2415 meV. The static energy ΔE gives a second estimate, without vibrations or the orderings' entropy.

No new runs are needed for this. A static energy is that of the polymorph's lowest state, as it was relaxed for the ranking in r²SCAN+rVV10, with no spin–orbit coupling, and a volume is the mean over its states by their shares at 300 K. The free energies are those of the polymorphs' ranking, which adds the learned potential's harmonic vibrations and the orderings' entropy to DFT's energies. A relaxation settles a volume only roughly, so a ΔV within a chosen 0.5%, here 0.077 Å³/atom, is taken to leave the crossing unresolved.

| polymorph | volume (Å³/atom) | ΔV (Å³/atom) | ΔF at 300 K (meV/atom) | static ΔE (meV/atom) | crossing at 300 K (GPa) | static crossing (GPa) |
| --- | --- | --- | --- | --- | --- | --- |
| F1 | 15.451 | 0.000 | 0.00 | 0.00 | — | — |
| S169 | 15.457 | +0.006 | +0.24 | +1.76 | unresolved | unresolved |
| S179 | 15.542 | +0.091 | +1.52 | +2.34 | none | none |
| S175 | 15.548 | +0.097 | +1.68 | +2.47 | none | none |
| S117 | 15.517 | +0.066 | +2.56 | +3.29 | unresolved | unresolved |
| S174 | 15.521 | +0.070 | +3.47 | +4.30 | unresolved | unresolved |
| S166 | 15.517 | +0.066 | +3.49 | +4.32 | unresolved | unresolved |
| S153 | 15.512 | +0.061 | +4.88 | +5.14 | unresolved | unresolved |
| S1286 | 15.322 | -0.129 | +23.91 | +22.40 | above 13.8 | above 13.8 |
| S1857 | 15.378 | -0.073 | +25.33 | +28.28 | unresolved | unresolved |
| S1690 | 16.271 | +0.820 | +26.39 | +25.28 | none | none |

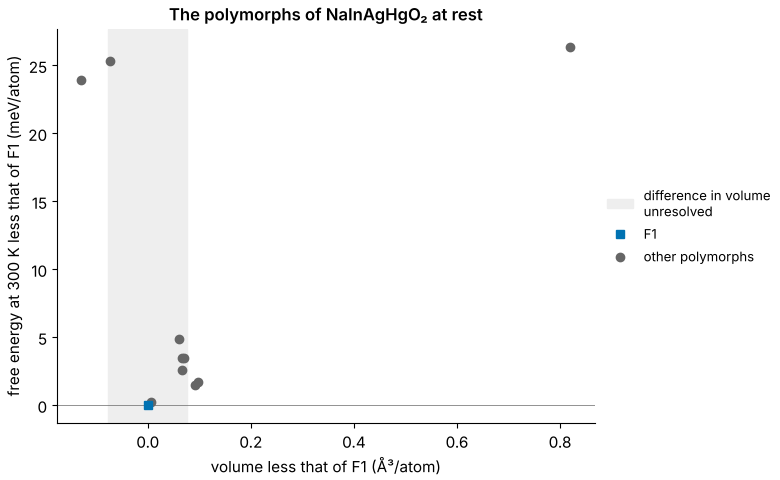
Each polymorph's free energy at 300 K against its static volume, both counted from those of F1. Pressure favours the points to the left.

First order neglects that two polymorphs may compress differently, so it holds only at a pressure that is small beside the bulk modulus. That of F1's main ordering is 69.2 GPa, and the order is followed to a fifth of it, 13.8 GPa. No polymorph that is more than 0.5% denser overtakes F1 at 300 K up to 13.8 GPa. Allowing for a volume that is up to 0.077 Å³/atom smaller than calculated, S169 might overtake F1 below 13.8 GPa.

### How far to trust it

The thermal terms are the learned potential's and harmonic, which is poor for a polymorph with soft modes, and nothing here measures their error. The volumes are static ones at rest, so thermal expansion is left out. Only polymorphs that were calculated in DFT are compared, so a denser one that is high at rest would be missed, and so would decomposition into other compounds.
